# The search for the structures of KRbV3AgO9 (part 2 of 2)

The nominal charges in KRbV3AgO9 are K +1, Rb +1, V +5, Ag +1 and O -2. A search relaxed 37015 starts, in cells of up to 60 atoms, and found 3245 distinct states, numbered from the lowest. These energies come from a learned interatomic potential, not from DFT, and are for static structures at zero pressure. They are in meV per atom above the lowest state. A structure is given by its space group, its conventional cell in Å and degrees, and one atom of each site, with its Wyckoff position and fractional coordinates. Wave vectors and meshes refer to the primitive cell that was calculated, which isn't always the one printed. An atom's neighbours are those within 1.2 times the distance of its nearest, with each distance scaled by the two atoms' covalent radii, and any within the sum of those radii.

## The low-lying structures

S19, with 60 atoms in the cell that was calculated:
P-1; a 8.798, b 10.107, c 11.941, α 82.6, β 75.0, γ 69.0
K 2i 0.559 0.043 0.844
K 2i 0.641 0.158 0.538
Rb 2i 0.015 0.518 0.785
Rb 2i 0.321 0.797 0.878
V 2i 0.894 0.812 0.987
V 2i 0.779 0.854 0.359
V 2i 0.010 0.920 0.701
V 2i 0.677 0.728 0.629
V 2i 0.550 0.490 0.321
V 2i 0.664 0.591 0.041
Ag 2i 0.119 0.620 0.483
Ag 2i 0.785 0.281 0.810
O 2i 0.498 0.672 0.644
O 2i 0.673 0.860 0.511
O 2i 0.000 0.814 0.835
O 2i 0.186 0.978 0.680
O 2i 0.660 0.794 0.751
O 2i 0.047 0.820 0.592
O 2i 0.624 0.369 0.664
O 2i 0.042 0.280 0.665
O 2i 0.852 0.591 0.601
O 2i 0.837 0.057 0.703
O 2i 0.653 0.835 0.287
O 2i 0.024 0.808 0.065
O 2i 0.161 0.347 0.984
O 2i 0.333 0.520 0.828
O 2i 0.310 0.501 0.070
O 2i 0.274 0.046 0.987
O 2i 0.516 0.276 0.941
O 2i 0.331 0.499 0.598
Rb has 8 O at 2.78–3.07 Å; K has 6 or 8 O at 2.61–3.04 Å; V has 4 O at 1.64–1.81 Å; Ag has 6 O at 2.35–2.58 Å.
Volume 15.95 Å³/atom. Energy +1.7 meV/atom.

S20, with 60 atoms in the cell that was calculated:
P1; a 8.793, b 8.800, c 13.187, α 81.0, β 80.9, γ 72.9
K 0.348 0.651 0.251
K 0.645 0.355 0.750
K 0.936 0.065 0.249
K 0.389 0.274 0.431
Rb 0.608 0.726 0.571
Rb 0.275 0.391 0.931
Rb 0.725 0.611 0.070
Rb 0.059 0.940 0.748
V 0.239 0.932 0.450
V 0.413 0.080 0.714
V 0.408 0.759 0.887
V 0.245 0.590 0.611
V 0.593 0.247 0.115
V 0.752 0.405 0.385
V 0.756 0.074 0.549
V 0.586 0.927 0.287
V 0.924 0.583 0.785
V 0.072 0.762 0.051
V 0.076 0.413 0.215
V 0.927 0.240 0.950
Ag 0.016 0.322 0.586
Ag 0.319 0.019 0.088
Ag 0.981 0.681 0.414
Ag 0.680 0.982 0.912
O 0.233 0.188 0.687
O 0.138 0.114 0.474
O 0.428 0.480 0.623
O 0.521 0.576 0.876
O 0.552 0.071 0.597
O 0.254 0.793 0.567
O 0.125 0.593 0.735
O 0.405 0.878 0.762
O 0.171 0.520 0.525
O 0.475 0.837 0.971
O 0.472 0.154 0.803
O 0.157 0.870 0.366
O 0.566 0.512 0.375
O 0.481 0.431 0.123
O 0.765 0.822 0.317
O 0.863 0.889 0.535
O 0.873 0.406 0.261
O 0.594 0.129 0.240
O 0.442 0.938 0.402
O 0.749 0.200 0.427
O 0.531 0.849 0.198
O 0.831 0.149 0.630
O 0.826 0.476 0.469
O 0.525 0.167 0.031
O 0.889 0.865 0.029
O 0.817 0.762 0.815
O 0.110 0.132 0.966
O 0.179 0.235 0.182
O 0.206 0.747 0.932
O 0.935 0.442 0.901
O 0.797 0.252 0.071
O 0.067 0.560 0.102
O 0.852 0.165 0.869
O 0.156 0.462 0.306
O 0.137 0.845 0.133
O 0.847 0.527 0.696
Rb has 8 O at 2.78–3.13 Å; K has 6 or 8 O at 2.61–3.07 Å; V has 4 O at 1.63–1.82 Å; Ag has 6 O at 2.36–2.56 Å.
Volume 15.94 Å³/atom. Energy +1.7 meV/atom.

S21, with 60 atoms in the cell that was calculated:
P1; a 10.069, b 10.098, c 11.207, α 74.3, β 74.1, γ 62.3
K 0.928 0.550 0.246
K 0.684 0.489 0.910
K 0.307 0.519 0.086
K 0.271 0.905 0.917
Rb 0.381 0.775 0.415
Rb 0.619 0.224 0.584
Rb 0.067 0.447 0.754
Rb 0.733 0.101 0.082
V 0.729 0.891 0.398
V 0.728 0.562 0.561
V 0.594 0.782 0.098
V 0.609 0.437 0.264
V 0.387 0.567 0.734
V 0.404 0.220 0.905
V 0.270 0.438 0.435
V 0.276 0.105 0.601
V 0.069 0.227 0.073
V 0.061 0.900 0.240
V 0.946 0.094 0.761
V 0.930 0.771 0.927
Ag 0.352 0.152 0.257
Ag 0.993 0.185 0.418
Ag 0.006 0.815 0.582
Ag 0.645 0.852 0.745
O 0.769 0.807 0.055
O 0.630 0.614 0.217
O 0.454 0.927 0.160
O 0.760 0.302 0.320
O 0.552 0.762 0.974
O 0.585 0.392 0.143
O 0.758 0.925 0.523
O 0.774 0.595 0.677
O 0.584 0.038 0.342
O 0.866 0.412 0.504
O 0.697 0.722 0.434
O 0.553 0.538 0.611
O 0.444 0.464 0.387
O 0.303 0.277 0.561
O 0.132 0.587 0.491
O 0.423 0.960 0.657
O 0.222 0.408 0.318
O 0.247 0.070 0.477
O 0.404 0.623 0.852
O 0.438 0.245 0.031
O 0.236 0.695 0.674
O 0.549 0.076 0.846
O 0.373 0.387 0.785
O 0.232 0.191 0.946
O 0.112 0.133 0.725
O 0.978 0.931 0.886
O 0.794 0.238 0.813
O 0.070 0.615 0.979
O 0.920 0.060 0.635
O 0.887 0.745 0.805
O 0.103 0.262 0.195
O 0.082 0.940 0.366
O 0.925 0.375 0.019
O 0.217 0.758 0.190
O 0.032 0.061 0.114
O 0.897 0.859 0.276
Rb has 8 O at 2.77–3.09 Å; K has 6 or 8 O at 2.62–3.08 Å; V has 4 O at 1.64–1.81 Å; Ag has 6 O at 2.35–2.55 Å.
Volume 15.94 Å³/atom. Energy +1.7 meV/atom.

S22, with 60 atoms in the cell that was calculated:
P1; a 8.802, b 8.824, c 13.165, α 80.9, β 80.6, γ 72.6
K 0.353 0.653 0.746
K 0.731 0.612 0.576
K 0.988 0.681 0.920
K 0.399 0.267 0.922
Rb 0.280 0.391 0.418
Rb 0.940 0.066 0.742
Rb 0.611 0.724 0.090
Rb 0.059 0.944 0.245
V 0.078 0.754 0.543
V 0.921 0.585 0.284
V 0.263 0.576 0.121
V 0.419 0.749 0.381
V 0.752 0.407 0.886
V 0.585 0.254 0.610
V 0.922 0.251 0.448
V 0.083 0.411 0.711
V 0.416 0.089 0.220
V 0.257 0.924 0.956
V 0.584 0.931 0.779
V 0.748 0.086 0.055
Ag 0.687 0.981 0.412
Ag 0.655 0.351 0.255
Ag 0.322 0.016 0.574
Ag 0.021 0.316 0.090
O 0.808 0.765 0.303
O 0.897 0.859 0.519
O 0.530 0.570 0.356
O 0.443 0.473 0.148
O 0.929 0.454 0.405
O 0.217 0.737 0.426
O 0.407 0.886 0.264
O 0.123 0.596 0.238
O 0.493 0.812 0.469
O 0.203 0.492 0.037
O 0.854 0.512 0.198
O 0.143 0.836 0.626
O 0.475 0.439 0.615
O 0.567 0.511 0.872
O 0.183 0.233 0.678
O 0.104 0.140 0.466
O 0.583 0.136 0.736
O 0.880 0.408 0.762
O 0.068 0.555 0.596
O 0.790 0.260 0.568
O 0.169 0.458 0.799
O 0.850 0.181 0.363
O 0.521 0.171 0.527
O 0.819 0.476 0.973
O 0.157 0.102 0.989
O 0.232 0.201 0.207
O 0.858 0.901 0.047
O 0.768 0.827 0.797
O 0.272 0.777 0.069
O 0.542 0.084 0.097
O 0.750 0.202 0.929
O 0.457 0.931 0.902
O 0.816 0.166 0.137
O 0.523 0.856 0.691
O 0.172 0.875 0.868
O 0.494 0.154 0.304
Rb has 8 O at 2.76–3.08 Å; K has 6 or 8 O at 2.61–3.04 Å; V has 4 O at 1.64–1.82 Å; Ag has 6 O at 2.38–2.54 Å.
Volume 15.94 Å³/atom. Energy +1.8 meV/atom.

S23, with 60 atoms in the cell that was calculated:
P1; a 8.792, b 10.099, c 11.983, α 82.7, β 74.7, γ 69.0
K 0.887 0.377 0.014
K 0.973 0.495 0.706
K 0.687 0.186 0.626
K 0.550 0.056 0.358
Rb 0.347 0.855 0.952
Rb 0.319 0.806 0.381
Rb 0.648 0.137 0.044
Rb 0.015 0.526 0.290
V 0.215 0.151 0.153
V 0.102 0.194 0.525
V 0.336 0.255 0.866
V 0.003 0.065 0.793
V 0.550 0.481 0.811
V 0.445 0.514 0.184
V 0.660 0.599 0.537
V 0.332 0.418 0.467
V 0.887 0.816 0.493
V 0.783 0.843 0.846
V 0.002 0.927 0.209
V 0.673 0.739 0.123
Ag 0.448 0.950 0.652
Ag 0.777 0.291 0.322
Ag 0.218 0.715 0.687
Ag 0.121 0.614 0.981
O 0.827 0.006 0.807
O 0.994 0.199 0.676
O 0.318 0.153 0.001
O 0.513 0.314 0.848
O 0.982 0.134 0.915
O 0.376 0.155 0.757
O 0.958 0.704 0.833
O 0.372 0.616 0.836
O 0.182 0.931 0.766
O 0.164 0.394 0.868
O 0.969 0.195 0.450
O 0.340 0.166 0.227
O 0.161 0.351 0.490
O 0.329 0.526 0.334
O 0.657 0.475 0.659
O 0.840 0.653 0.521
O 0.295 0.516 0.576
O 0.678 0.525 0.417
O 0.268 0.049 0.503
O 0.713 0.955 0.522
O 0.515 0.288 0.456
O 0.488 0.741 0.560
O 0.322 0.508 0.104
O 0.676 0.496 0.883
O 0.502 0.672 0.146
O 0.666 0.855 0.995
O 0.992 0.819 0.342
O 0.182 0.983 0.188
O 0.643 0.829 0.236
O 0.030 0.833 0.098
O 0.613 0.370 0.171
O 0.035 0.283 0.184
O 0.856 0.610 0.104
O 0.832 0.069 0.218
O 0.665 0.823 0.768
O 0.016 0.817 0.569
Rb has 8 O at 2.80–3.08 Å; K has 6 or 8 O at 2.60–3.06 Å; V has 4 O at 1.63–1.81 Å; Ag has 6 O at 2.35–2.61 Å.
Volume 15.96 Å³/atom. Energy +1.8 meV/atom.

S24, with 60 atoms in the cell that was calculated:
P1; a 8.813, b 8.819, c 13.164, α 80.9, β 80.6, γ 72.5
K 0.277 0.393 0.422
K 0.348 0.655 0.747
K 0.937 0.067 0.742
K 0.981 0.686 0.919
Rb 0.726 0.611 0.579
Rb 0.608 0.724 0.089
Rb 0.395 0.271 0.926
Rb 0.056 0.945 0.246
V 0.073 0.755 0.546
V 0.922 0.584 0.288
V 0.257 0.580 0.122
V 0.413 0.750 0.382
V 0.754 0.403 0.886
V 0.586 0.253 0.610
V 0.924 0.246 0.448
V 0.082 0.408 0.711
V 0.411 0.089 0.221
V 0.250 0.926 0.955
V 0.580 0.932 0.780
V 0.750 0.085 0.058
Ag 0.680 0.986 0.412
Ag 0.648 0.354 0.257
Ag 0.317 0.019 0.575
Ag 0.014 0.319 0.092
O 0.809 0.764 0.311
O 0.893 0.859 0.519
O 0.524 0.569 0.359
O 0.439 0.472 0.142
O 0.934 0.449 0.406
O 0.212 0.737 0.428
O 0.402 0.886 0.264
O 0.124 0.595 0.242
O 0.483 0.817 0.469
O 0.187 0.501 0.040
O 0.850 0.517 0.201
O 0.133 0.839 0.630
O 0.479 0.439 0.618
O 0.571 0.511 0.869
O 0.184 0.229 0.680
O 0.107 0.134 0.463
O 0.582 0.136 0.736
O 0.881 0.401 0.762
O 0.068 0.553 0.596
O 0.793 0.251 0.570
O 0.164 0.461 0.798
O 0.848 0.181 0.363
O 0.516 0.178 0.526
O 0.820 0.475 0.972
O 0.150 0.103 0.989
O 0.230 0.199 0.200
O 0.862 0.900 0.053
O 0.764 0.827 0.795
O 0.266 0.779 0.069
O 0.546 0.079 0.102
O 0.751 0.199 0.931
O 0.452 0.931 0.902
O 0.813 0.169 0.140
O 0.515 0.861 0.692
O 0.163 0.880 0.867
O 0.478 0.162 0.308
Rb has 8 O at 2.76–3.07 Å; K has 6 or 8 O at 2.61–3.02 Å; V has 4 O at 1.64–1.82 Å; Ag has 6 O at 2.38–2.56 Å.
Volume 15.94 Å³/atom. Energy +1.8 meV/atom.

S25, with 60 atoms in the cell that was calculated:
P1; a 8.816, b 10.102, c 11.925, α 82.8, β 75.0, γ 69.0
K 0.622 0.609 0.483
K 0.050 0.056 0.854
K 0.853 0.859 0.453
K 0.191 0.186 0.126
Rb 0.143 0.158 0.542
Rb 0.522 0.513 0.792
Rb 0.476 0.489 0.208
Rb 0.817 0.805 0.881
V 0.389 0.816 0.988
V 0.276 0.855 0.349
V 0.503 0.931 0.706
V 0.165 0.736 0.626
V 0.719 0.152 0.644
V 0.609 0.191 0.022
V 0.831 0.252 0.364
V 0.500 0.074 0.298
V 0.058 0.479 0.312
V 0.955 0.511 0.686
V 0.161 0.598 0.038
V 0.842 0.414 0.969
Ag 0.946 0.949 0.152
Ag 0.382 0.379 0.515
Ag 0.290 0.287 0.819
Ag 0.720 0.723 0.187
O 0.988 0.678 0.643
O 0.168 0.856 0.500
O 0.495 0.817 0.836
O 0.682 0.987 0.687
O 0.139 0.820 0.742
O 0.533 0.844 0.591
O 0.135 0.378 0.673
O 0.542 0.288 0.661
O 0.338 0.597 0.611
O 0.331 0.071 0.718
O 0.150 0.844 0.273
O 0.519 0.815 0.065
O 0.321 0.019 0.315
O 0.498 0.194 0.172
O 0.834 0.138 0.493
O 0.999 0.322 0.344
O 0.475 0.157 0.414
O 0.866 0.162 0.248
O 0.453 0.721 0.323
O 0.894 0.626 0.335
O 0.676 0.935 0.282
O 0.650 0.381 0.381
O 0.480 0.197 0.942
O 0.836 0.175 0.721
O 0.672 0.346 0.990
O 0.839 0.522 0.836
O 0.167 0.474 0.161
O 0.340 0.654 0.016
O 0.806 0.511 0.080
O 0.179 0.521 0.920
O 0.773 0.045 0.001
O 0.217 0.955 0.017
O 0.024 0.284 0.956
O 0.987 0.738 0.061
O 0.843 0.482 0.608
O 0.187 0.473 0.392
Rb has 8 O at 2.77–3.09 Å; K has 6 or 8 O at 2.61–3.01 Å; V has 4 O at 1.64–1.82 Å; Ag has 6 O at 2.36–2.53 Å.
Volume 15.95 Å³/atom. Energy +1.8 meV/atom.

S26, with 60 atoms in the cell that was calculated:
P1; a 8.812, b 8.819, c 13.166, α 80.9, β 80.6, γ 72.5
K 0.353 0.650 0.747
K 0.939 0.065 0.743
K 0.987 0.680 0.919
K 0.059 0.942 0.248
Rb 0.279 0.390 0.423
Rb 0.727 0.609 0.576
Rb 0.609 0.722 0.086
Rb 0.398 0.269 0.927
V 0.074 0.758 0.547
V 0.920 0.585 0.287
V 0.257 0.583 0.124
V 0.412 0.750 0.382
V 0.758 0.400 0.887
V 0.591 0.247 0.610
V 0.926 0.242 0.446
V 0.082 0.408 0.710
V 0.414 0.085 0.219
V 0.250 0.926 0.954
V 0.583 0.929 0.781
V 0.755 0.078 0.059
Ag 0.684 0.983 0.410
Ag 0.652 0.350 0.256
Ag 0.320 0.015 0.577
Ag 0.017 0.316 0.094
O 0.807 0.765 0.312
O 0.892 0.863 0.523
O 0.524 0.569 0.360
O 0.438 0.477 0.148
O 0.933 0.447 0.404
O 0.210 0.741 0.428
O 0.402 0.883 0.262
O 0.120 0.601 0.242
O 0.482 0.819 0.468
O 0.192 0.501 0.042
O 0.849 0.518 0.200
O 0.137 0.839 0.631
O 0.481 0.433 0.617
O 0.574 0.508 0.872
O 0.183 0.231 0.676
O 0.109 0.132 0.462
O 0.588 0.132 0.737
O 0.882 0.399 0.763
O 0.066 0.556 0.598
O 0.797 0.248 0.568
O 0.167 0.457 0.797
O 0.854 0.174 0.360
O 0.524 0.167 0.528
O 0.825 0.470 0.974
O 0.149 0.105 0.985
O 0.232 0.196 0.199
O 0.864 0.893 0.051
O 0.767 0.823 0.799
O 0.264 0.783 0.070
O 0.550 0.075 0.100
O 0.756 0.195 0.932
O 0.453 0.930 0.903
O 0.822 0.157 0.142
O 0.519 0.857 0.693
O 0.166 0.876 0.866
O 0.485 0.155 0.305
Rb has 8 O at 2.77–3.09 Å; K has 6 or 8 O at 2.60–3.02 Å; V has 4 O at 1.64–1.81 Å; Ag has 6 O at 2.37–2.56 Å.
Volume 15.94 Å³/atom. Energy +1.8 meV/atom.

S27, with 60 atoms in the cell that was calculated:
P1; a 10.095, b 10.101, c 11.166, α 74.2, β 74.2, γ 62.5
K 0.816 0.005 0.583
K 0.232 0.608 0.583
K 0.778 0.397 0.420
K 0.497 0.684 0.920
Rb 0.432 0.061 0.749
Rb 0.559 0.951 0.252
Rb 0.111 0.728 0.082
Rb 0.887 0.266 0.914
V 0.097 0.277 0.593
V 0.430 0.279 0.428
V 0.227 0.401 0.899
V 0.559 0.396 0.735
V 0.442 0.605 0.272
V 0.784 0.601 0.104
V 0.568 0.729 0.567
V 0.905 0.715 0.405
V 0.773 0.933 0.932
V 0.111 0.936 0.755
V 0.890 0.065 0.237
V 0.220 0.073 0.074
Ag 0.859 0.640 0.753
Ag 0.185 0.988 0.413
Ag 0.154 0.352 0.248
Ag 0.512 0.319 0.083
O 0.189 0.235 0.948
O 0.389 0.364 0.773
O 0.084 0.550 0.842
O 0.705 0.255 0.676
O 0.265 0.435 0.019
O 0.591 0.417 0.864
O 0.064 0.242 0.471
O 0.398 0.254 0.300
O 0.949 0.418 0.652
O 0.569 0.126 0.483
O 0.264 0.315 0.551
O 0.474 0.442 0.396
O 0.528 0.563 0.615
O 0.731 0.689 0.441
O 0.424 0.877 0.512
O 0.046 0.575 0.340
O 0.609 0.766 0.684
O 0.946 0.729 0.532
O 0.401 0.573 0.153
O 0.768 0.558 0.978
O 0.302 0.752 0.329
O 0.927 0.461 0.167
O 0.616 0.632 0.223
O 0.808 0.775 0.062
O 0.872 0.887 0.289
O 0.053 0.036 0.112
O 0.740 0.197 0.178
O 0.367 0.929 0.020
O 0.916 0.117 0.353
O 0.253 0.103 0.200
O 0.726 0.894 0.820
O 0.095 0.896 0.627
O 0.634 0.083 0.986
O 0.257 0.799 0.815
O 0.945 0.962 0.875
O 0.133 0.112 0.717
Rb has 8 O at 2.79–3.09 Å; K has 6 or 8 O at 2.61–3.00 Å; V has 4 O at 1.63–1.81 Å; Ag has 6 O at 2.35–2.60 Å.
Volume 15.95 Å³/atom. Energy +1.8 meV/atom.

S28, with 60 atoms in the cell that was calculated:
P-1; a 8.820, b 10.056, c 11.937, α 82.9, β 75.1, γ 69.3
K 2i 0.884 0.383 0.016
K 2i 0.310 0.818 0.378
Rb 2i 0.976 0.483 0.703
Rb 2i 0.346 0.863 0.950
V 2i 0.226 0.152 0.156
V 2i 0.115 0.183 0.516
V 2i 0.343 0.248 0.869
V 2i 0.003 0.064 0.789
V 2i 0.553 0.481 0.806
V 2i 0.658 0.595 0.531
Ag 2i 0.449 0.945 0.643
Ag 2i 0.783 0.288 0.322
O 2i 0.821 0.011 0.808
O 2i 0.002 0.187 0.666
O 2i 0.336 0.146 0.005
O 2i 0.514 0.314 0.845
O 2i 0.984 0.141 0.907
O 2i 0.380 0.144 0.761
O 2i 0.950 0.712 0.823
O 2i 0.380 0.620 0.825
O 2i 0.176 0.925 0.767
O 2i 0.167 0.381 0.874
O 2i 0.989 0.181 0.437
O 2i 0.347 0.166 0.235
O 2i 0.167 0.344 0.486
O 2i 0.337 0.527 0.345
O 2i 0.315 0.488 0.587
O 2i 0.286 0.042 0.494
O 2i 0.518 0.268 0.451
O 2i 0.325 0.503 0.117
Rb has 8 O at 2.77–3.11 Å; K has 6 or 8 O at 2.60–2.97 Å; V has 4 O at 1.64–1.81 Å; Ag has 6 O at 2.39–2.54 Å.
Volume 15.94 Å³/atom. Energy +1.8 meV/atom.

S29, with 60 atoms in the cell that was calculated:
P1; a 10.093, b 10.105, c 11.168, α 74.2, β 74.1, γ 62.5
K 0.728 0.107 0.593
K 0.690 0.497 0.432
K 0.610 0.235 0.094
K 0.004 0.820 0.096
Rb 0.392 0.777 0.930
Rb 0.068 0.437 0.260
Rb 0.268 0.888 0.425
Rb 0.947 0.556 0.761
V 0.061 0.897 0.745
V 0.935 0.114 0.271
V 0.075 0.223 0.583
V 0.934 0.776 0.445
V 0.408 0.222 0.411
V 0.282 0.432 0.938
V 0.398 0.558 0.252
V 0.273 0.104 0.106
V 0.732 0.569 0.080
V 0.600 0.786 0.609
V 0.717 0.905 0.910
V 0.612 0.438 0.778
Ag 0.322 0.510 0.597
Ag 0.642 0.861 0.257
Ag 0.987 0.187 0.927
Ag 0.353 0.154 0.758
O 0.965 0.946 0.391
O 0.109 0.139 0.231
O 0.031 0.060 0.619
O 0.886 0.873 0.791
O 0.108 0.251 0.710
O 0.796 0.256 0.334
O 0.898 0.729 0.331
O 0.101 0.929 0.864
O 0.894 0.096 0.144
O 0.201 0.748 0.690
O 0.083 0.636 0.501
O 0.936 0.375 0.530
O 0.314 0.268 0.062
O 0.449 0.468 0.904
O 0.370 0.386 0.287
O 0.239 0.188 0.458
O 0.419 0.589 0.382
O 0.134 0.575 0.993
O 0.234 0.074 0.983
O 0.447 0.255 0.531
O 0.252 0.404 0.810
O 0.554 0.081 0.350
O 0.415 0.953 0.160
O 0.253 0.701 0.196
O 0.633 0.614 0.725
O 0.773 0.814 0.573
O 0.695 0.729 0.951
O 0.564 0.531 0.130
O 0.731 0.951 0.035
O 0.458 0.927 0.671
O 0.586 0.386 0.662
O 0.770 0.612 0.195
O 0.562 0.770 0.481
O 0.878 0.424 0.026
O 0.761 0.305 0.839
O 0.575 0.042 0.844
Rb has 8 O at 2.80–3.07 Å; K has 6 or 8 O at 2.59–2.98 Å; V has 4 O at 1.63–1.81 Å; Ag has 6 O at 2.34–2.59 Å.
Volume 15.96 Å³/atom. Energy +1.9 meV/atom.

S30, with 60 atoms in the cell that was calculated:
P1; a 8.794, b 10.111, c 11.974, α 82.7, β 74.7, γ 69.0
K 0.886 0.381 0.013
K 0.688 0.191 0.624
K 0.553 0.054 0.357
K 0.647 0.141 0.042
Rb 0.974 0.498 0.706
Rb 0.352 0.848 0.953
Rb 0.317 0.805 0.380
Rb 0.016 0.527 0.289
V 0.222 0.149 0.150
V 0.105 0.194 0.522
V 0.341 0.255 0.866
V 0.999 0.070 0.793
V 0.549 0.483 0.811
V 0.447 0.514 0.181
V 0.656 0.600 0.536
V 0.339 0.416 0.462
V 0.884 0.818 0.492
V 0.780 0.849 0.850
V 0.001 0.929 0.206
V 0.674 0.741 0.126
Ag 0.447 0.951 0.655
Ag 0.782 0.290 0.316
Ag 0.216 0.720 0.686
Ag 0.122 0.614 0.981
O 0.822 0.013 0.807
O 0.994 0.200 0.673
O 0.327 0.146 0.997
O 0.517 0.314 0.849
O 0.972 0.143 0.914
O 0.377 0.162 0.753
O 0.959 0.714 0.838
O 0.368 0.616 0.833
O 0.178 0.936 0.770
O 0.169 0.394 0.874
O 0.973 0.197 0.446
O 0.350 0.162 0.221
O 0.168 0.348 0.487
O 0.332 0.525 0.331
O 0.657 0.477 0.659
O 0.836 0.655 0.516
O 0.304 0.514 0.572
O 0.674 0.525 0.417
O 0.269 0.048 0.502
O 0.711 0.956 0.525
O 0.522 0.287 0.450
O 0.484 0.742 0.560
O 0.321 0.511 0.101
O 0.668 0.503 0.886
O 0.505 0.671 0.144
O 0.666 0.863 0.001
O 0.987 0.825 0.341
O 0.182 0.983 0.186
O 0.644 0.823 0.243
O 0.033 0.831 0.098
O 0.612 0.368 0.165
O 0.044 0.283 0.179
O 0.857 0.612 0.104
O 0.831 0.070 0.210
O 0.664 0.824 0.774
O 0.015 0.812 0.569
Rb has 8 O at 2.80–3.09 Å; K has 6 or 8 O at 2.59–3.04 Å; V has 4 O at 1.63–1.81 Å; Ag has 6 O at 2.37–2.59 Å.
Volume 15.96 Å³/atom. Energy +1.9 meV/atom.

S31, with 60 atoms in the cell that was calculated:
P1; a 8.795, b 8.799, c 13.189, α 81.0, β 80.9, γ 72.8
K 0.013 0.802 0.093
K 0.310 0.507 0.592
K 0.049 0.431 0.273
K 0.722 0.094 0.590
Rb 0.268 0.883 0.413
Rb 0.598 0.219 0.091
Rb 0.934 0.548 0.773
Rb 0.384 0.768 0.912
V 0.899 0.087 0.293
V 0.070 0.236 0.555
V 0.065 0.914 0.727
V 0.907 0.749 0.455
V 0.250 0.402 0.954
V 0.413 0.566 0.229
V 0.417 0.229 0.392
V 0.243 0.083 0.129
V 0.584 0.743 0.627
V 0.733 0.918 0.892
V 0.737 0.573 0.058
V 0.588 0.396 0.791
Ag 0.678 0.476 0.428
Ag 0.980 0.175 0.930
Ag 0.643 0.836 0.256
Ag 0.342 0.137 0.754
O 0.890 0.341 0.528
O 0.792 0.270 0.310
O 0.090 0.641 0.468
O 0.176 0.730 0.715
O 0.212 0.228 0.440
O 0.910 0.954 0.413
O 0.785 0.752 0.579
O 0.062 0.034 0.602
O 0.835 0.677 0.370
O 0.134 0.990 0.810
O 0.128 0.310 0.645
O 0.824 0.013 0.211
O 0.229 0.677 0.220
O 0.136 0.585 0.963
O 0.421 0.976 0.158
O 0.520 0.047 0.370
O 0.534 0.565 0.105
O 0.251 0.285 0.080
O 0.102 0.096 0.244
O 0.404 0.364 0.273
O 0.186 0.005 0.040
O 0.499 0.293 0.475
O 0.491 0.633 0.314
O 0.184 0.321 0.870
O 0.549 0.025 0.877
O 0.479 0.922 0.658
O 0.770 0.292 0.814
O 0.842 0.395 0.026
O 0.861 0.907 0.770
O 0.594 0.598 0.741
O 0.452 0.412 0.910
O 0.726 0.716 0.943
O 0.524 0.313 0.709
O 0.816 0.623 0.148
O 0.809 0.993 0.973
O 0.507 0.688 0.537
Rb has 8 O at 2.77–3.11 Å; K has 6 or 8 O at 2.61–3.09 Å; V has 4 O at 1.64–1.82 Å; Ag has 6 O at 2.36–2.53 Å.
Volume 15.94 Å³/atom. Energy +1.9 meV/atom.

S32, with 60 atoms in the cell that was calculated:
C2; a 17.269, b 10.469, c 11.170, α 90.0, β 108.6, γ 90.0
K 4c 0.661 0.157 0.670
K 4c 0.173 0.062 0.664
Rb 2b 0.500 0.936 0.500
Rb 4c 0.835 0.942 0.831
Rb 2a 0.500 0.054 0.000
V 4c 0.436 0.662 0.651
V 4c 0.604 0.823 0.820
V 4c 0.727 0.835 0.510
V 4c 0.273 0.167 0.982
V 4c 0.441 0.344 0.152
V 4c 0.398 0.168 0.680
Ag 2b 0.500 0.362 0.500
Ag 4c 0.336 0.849 0.836
Ag 2a 0.500 0.653 0.000
O 4c 0.461 0.724 0.305
O 4c 0.627 0.762 0.474
O 4c 0.069 0.016 0.405
O 4c 0.726 0.977 0.570
O 4c 0.598 0.668 0.227
O 4c 0.755 0.846 0.381
O 4c 0.574 0.823 0.947
O 4c 0.600 0.969 0.766
O 4c 0.707 0.761 0.855
O 4c 0.296 0.235 0.629
O 4c 0.461 0.266 0.808
O 4c 0.397 0.023 0.735
O 4c 0.055 0.984 0.911
O 4c 0.438 0.169 0.565
O 4c 0.588 0.361 0.722
O 4c 0.234 0.160 0.098
O 4c 0.280 0.024 0.925
O 4c 0.372 0.244 0.034
Rb has 8 O at 2.80–3.09 Å; K has 6 or 8 O at 2.62–2.98 Å; V has 4 O at 1.63–1.81 Å; Ag has 6 O at 2.37–2.56 Å.
Volume 15.95 Å³/atom. Energy +2.0 meV/atom.

S33, with 60 atoms in the cell that was calculated:
P1; a 8.805, b 10.103, c 11.965, α 82.7, β 74.7, γ 69.0
K 0.882 0.383 0.014
K 0.315 0.806 0.381
K 0.688 0.190 0.625
K 0.551 0.056 0.358
Rb 0.970 0.495 0.706
Rb 0.351 0.852 0.952
Rb 0.649 0.143 0.043
Rb 0.018 0.521 0.292
V 0.220 0.151 0.151
V 0.105 0.191 0.519
V 0.337 0.253 0.866
V 0.005 0.067 0.790
V 0.544 0.483 0.810
V 0.443 0.518 0.186
V 0.654 0.602 0.534
V 0.338 0.416 0.466
V 0.888 0.815 0.491
V 0.783 0.846 0.850
V 0.005 0.928 0.209
V 0.669 0.743 0.128
Ag 0.451 0.948 0.651
Ag 0.780 0.291 0.318
Ag 0.217 0.717 0.686
Ag 0.119 0.614 0.986
O 0.828 0.009 0.808
O 0.995 0.196 0.671
O 0.326 0.147 0.999
O 0.513 0.314 0.845
O 0.983 0.142 0.910
O 0.372 0.158 0.754
O 0.959 0.709 0.840
O 0.364 0.616 0.836
O 0.184 0.932 0.766
O 0.165 0.392 0.874
O 0.971 0.199 0.444
O 0.343 0.170 0.224
O 0.170 0.345 0.487
O 0.330 0.530 0.337
O 0.651 0.482 0.659
O 0.835 0.655 0.515
O 0.302 0.509 0.579
O 0.676 0.523 0.416
O 0.267 0.043 0.496
O 0.716 0.955 0.522
O 0.521 0.288 0.452
O 0.482 0.744 0.552
O 0.319 0.510 0.108
O 0.665 0.499 0.886
O 0.498 0.676 0.147
O 0.665 0.859 0.000
O 0.995 0.818 0.340
O 0.185 0.983 0.190
O 0.635 0.830 0.243
O 0.033 0.836 0.097
O 0.611 0.374 0.172
O 0.040 0.283 0.178
O 0.852 0.614 0.109
O 0.835 0.069 0.218
O 0.668 0.823 0.771
O 0.019 0.809 0.568
Rb has 8 O at 2.81–3.06 Å; K has 6 or 8 O at 2.59–3.03 Å; V has 4 O at 1.63–1.81 Å; Ag has 6 O at 2.37–2.65 Å.
Volume 15.96 Å³/atom. Energy +2.0 meV/atom.

S34, with 60 atoms in the cell that was calculated:
P-1; a 10.069, b 10.091, c 11.221, α 74.2, β 74.1, γ 62.3
K 2i 0.387 0.777 0.417
K 2i 0.684 0.487 0.918
Rb 2i 0.939 0.558 0.248
Rb 2i 0.265 0.898 0.916
V 2i 0.725 0.898 0.404
V 2i 0.727 0.564 0.564
V 2i 0.595 0.781 0.103
V 2i 0.609 0.439 0.274
V 2i 0.073 0.226 0.076
V 2i 0.063 0.897 0.245
Ag 2i 0.358 0.150 0.253
Ag 2i 0.992 0.185 0.417
O 2i 0.769 0.808 0.054
O 2i 0.629 0.615 0.225
O 2i 0.454 0.926 0.164
O 2i 0.757 0.303 0.334
O 2i 0.553 0.757 0.981
O 2i 0.586 0.391 0.154
O 2i 0.753 0.933 0.529
O 2i 0.762 0.599 0.685
O 2i 0.582 0.045 0.346
O 2i 0.875 0.418 0.510
O 2i 0.693 0.729 0.441
O 2i 0.558 0.530 0.604
O 2i 0.108 0.134 0.717
O 2i 0.966 0.941 0.880
O 2i 0.791 0.248 0.810
O 2i 0.074 0.626 0.976
O 2i 0.903 0.073 0.631
O 2i 0.889 0.742 0.804
Rb has 8 O at 2.78–3.05 Å; K has 6 or 8 O at 2.61–2.96 Å; V has 4 O at 1.64–1.81 Å; Ag has 6 O at 2.39–2.60 Å.
Volume 15.94 Å³/atom. Energy +2.1 meV/atom.

S35, with 60 atoms in the cell that was calculated:
P1; a 10.104, b 10.104, c 11.157, α 74.2, β 74.2, γ 62.5
K 0.689 0.491 0.426
K 0.075 0.431 0.262
K 0.013 0.811 0.091
K 0.273 0.887 0.427
Rb 0.725 0.103 0.590
Rb 0.399 0.775 0.929
Rb 0.622 0.233 0.097
Rb 0.949 0.549 0.760
V 0.064 0.893 0.742
V 0.949 0.101 0.271
V 0.076 0.218 0.578
V 0.944 0.764 0.441
V 0.404 0.226 0.414
V 0.285 0.424 0.942
V 0.394 0.563 0.255
V 0.281 0.097 0.113
V 0.738 0.559 0.080
V 0.604 0.783 0.605
V 0.723 0.895 0.913
V 0.610 0.439 0.774
Ag 0.318 0.511 0.601
Ag 0.650 0.855 0.261
Ag 0.996 0.180 0.922
Ag 0.351 0.149 0.763
O 0.979 0.933 0.390
O 0.116 0.136 0.237
O 0.035 0.054 0.614
O 0.891 0.868 0.794
O 0.106 0.248 0.705
O 0.801 0.243 0.328
O 0.907 0.720 0.325
O 0.109 0.926 0.858
O 0.920 0.080 0.140
O 0.203 0.744 0.686
O 0.088 0.621 0.499
O 0.937 0.369 0.521
O 0.322 0.261 0.068
O 0.449 0.466 0.902
O 0.365 0.392 0.291
O 0.241 0.182 0.454
O 0.411 0.600 0.384
O 0.135 0.564 0.999
O 0.244 0.066 0.991
O 0.430 0.264 0.538
O 0.252 0.393 0.817
O 0.557 0.086 0.359
O 0.422 0.946 0.172
O 0.253 0.706 0.193
O 0.632 0.614 0.724
O 0.781 0.801 0.567
O 0.702 0.719 0.952
O 0.564 0.534 0.137
O 0.738 0.937 0.041
O 0.468 0.927 0.668
O 0.577 0.394 0.657
O 0.792 0.591 0.191
O 0.560 0.769 0.478
O 0.872 0.410 0.021
O 0.761 0.302 0.829
O 0.577 0.033 0.853
Rb has 8 O at 2.78–3.10 Å; K has 6 or 8 O at 2.58–2.99 Å; V has 4 O at 1.63–1.81 Å; Ag has 6 O at 2.38–2.60 Å.
Volume 15.95 Å³/atom. Energy +2.2 meV/atom.

S36, with 60 atoms in the cell that was calculated:
P1; a 8.804, b 10.097, c 11.938, α 82.9, β 75.0, γ 69.1
K 0.452 0.941 0.649
K 0.879 0.384 0.023
K 0.973 0.490 0.709
K 0.019 0.520 0.292
Rb 0.351 0.852 0.959
Rb 0.307 0.825 0.376
Rb 0.681 0.189 0.622
Rb 0.647 0.137 0.048
V 0.216 0.150 0.157
V 0.106 0.188 0.517
V 0.329 0.267 0.875
V 0.999 0.066 0.794
V 0.551 0.487 0.814
V 0.435 0.524 0.190
V 0.667 0.583 0.533
V 0.323 0.411 0.466
V 0.889 0.812 0.478
V 0.786 0.841 0.852
V 0.992 0.930 0.204
V 0.672 0.745 0.134
Ag 0.774 0.280 0.320
Ag 0.213 0.711 0.681
Ag 0.119 0.621 0.983
Ag 0.550 0.058 0.352
O 0.822 0.008 0.813
O 0.002 0.188 0.670
O 0.320 0.156 0.006
O 0.507 0.324 0.855
O 0.975 0.147 0.912
O 0.360 0.173 0.763
O 0.964 0.706 0.834
O 0.375 0.624 0.830
O 0.171 0.926 0.778
O 0.156 0.405 0.882
O 0.983 0.172 0.441
O 0.347 0.150 0.234
O 0.297 0.493 0.584
O 0.322 0.531 0.340
O 0.668 0.473 0.664
O 0.836 0.652 0.513
O 0.498 0.273 0.447
O 0.703 0.489 0.419
O 0.286 0.057 0.491
O 0.720 0.955 0.496
O 0.144 0.355 0.483
O 0.485 0.712 0.547
O 0.307 0.529 0.110
O 0.670 0.507 0.891
O 0.500 0.678 0.157
O 0.670 0.852 0.002
O 0.999 0.806 0.327
O 0.170 0.987 0.183
O 0.637 0.843 0.245
O 0.010 0.852 0.086
O 0.599 0.378 0.171
O 0.043 0.288 0.189
O 0.853 0.615 0.122
O 0.818 0.070 0.228
O 0.670 0.820 0.774
O 0.013 0.817 0.558
Rb has 8 O at 2.78–3.10 Å; K has 6 or 8 O at 2.59–3.05 Å; V has 4 O at 1.63–1.81 Å; Ag has 6 O at 2.35–2.54 Å.
Volume 15.95 Å³/atom. Energy +2.2 meV/atom.

S507, with 60 atoms in the cell that was calculated:
P1; a 7.670, b 11.704, c 11.901, α 65.5, β 76.8, γ 71.6
K 0.095 0.094 0.372
K 0.314 0.608 0.577
K 0.782 0.094 0.035
K 0.015 0.392 0.763
Rb 0.673 0.394 0.434
Rb 0.646 0.607 0.893
Rb 0.346 0.391 0.102
Rb 0.981 0.602 0.238
V 0.620 0.136 0.368
V 0.714 0.859 0.960
V 0.881 0.326 0.127
V 0.445 0.683 0.189
V 0.282 0.141 0.033
V 0.389 0.861 0.637
V 0.544 0.325 0.797
V 0.108 0.681 0.857
V 0.952 0.140 0.706
V 0.062 0.852 0.303
V 0.224 0.316 0.477
V 0.784 0.680 0.530
Ag 0.228 0.885 0.960
Ag 0.823 0.904 0.655
Ag 0.417 0.102 0.730
Ag 0.532 0.882 0.312
O 0.558 0.674 0.297
O 0.775 0.338 0.014
O 0.824 0.851 0.067
O 0.518 0.108 0.277
O 0.390 0.001 0.128
O 0.976 0.004 0.221
O 0.875 0.471 0.116
O 0.456 0.536 0.203
O 0.538 0.770 0.032
O 0.461 0.228 0.455
O 0.769 0.243 0.278
O 0.206 0.769 0.202
O 0.213 0.666 0.972
O 0.431 0.332 0.691
O 0.490 0.872 0.741
O 0.181 0.121 0.935
O 0.035 0.997 0.809
O 0.625 0.012 0.877
O 0.528 0.473 0.782
O 0.117 0.537 0.865
O 0.219 0.767 0.709
O 0.119 0.235 0.118
O 0.444 0.240 0.951
O 0.868 0.773 0.864
O 0.900 0.663 0.640
O 0.104 0.330 0.372
O 0.186 0.843 0.403
O 0.860 0.126 0.601
O 0.742 0.000 0.461
O 0.296 0.007 0.546
O 0.221 0.461 0.465
O 0.788 0.535 0.539
O 0.881 0.766 0.376
O 0.786 0.243 0.781
O 0.130 0.228 0.635
O 0.547 0.771 0.547
Rb has 8 or 9 O at 2.80–3.27 Å; K has 7 or 8 O at 2.53–3.08 Å (uncounted ones from 3.05); V has 4 O at 1.62–1.82 Å; Ag has 4 to 6 O at 2.25–2.73 Å (uncounted ones from 2.77).
Volume 15.27 Å³/atom. Energy +13.8 meV/atom.
By those neighbours, the Rb polyhedra share corners and edges with one another and form chains; the K polyhedra share corners, edges and faces with one another and form chains; the V polyhedra share corners with one another and form chains; the Ag polyhedra share corners with one another and form isolated groups. All the bonds between cations and anions together form a three-dimensional network.

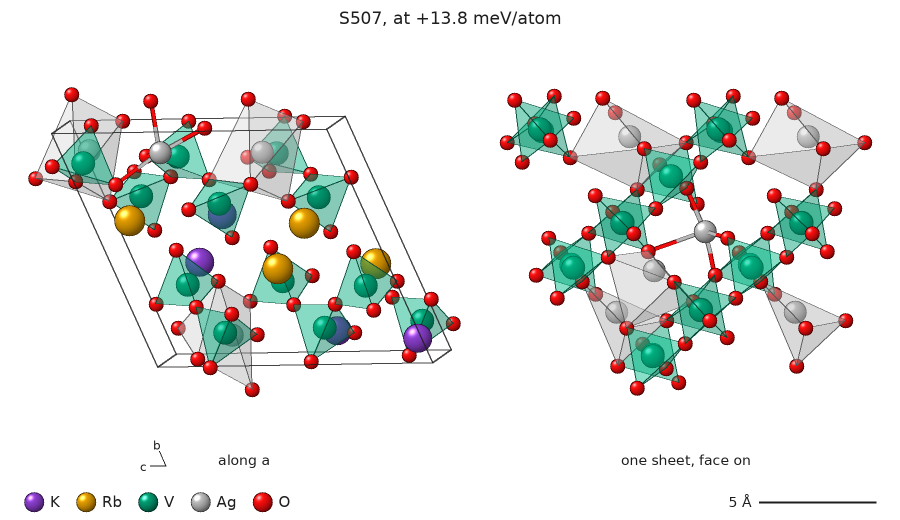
S507, at +13.8 meV/atom, seen along a (left) and as one sheet, face on (right), with its conventional cell outlined. Polyhedra are drawn round V and Ag where four to nine neighbours enclose it, and the bonds of K and Rb are left out.

S615, with 60 atoms in the cell that was calculated:
P1; a 7.763, b 11.637, c 11.813, α 65.7, β 76.2, γ 71.5
K 0.119 0.099 0.357
K 0.878 0.900 0.644
K 0.017 0.391 0.773
K 0.981 0.608 0.228
Rb 0.675 0.397 0.425
Rb 0.640 0.611 0.901
Rb 0.357 0.388 0.100
Rb 0.322 0.602 0.577
V 0.612 0.141 0.358
V 0.716 0.865 0.964
V 0.882 0.326 0.126
V 0.439 0.690 0.190
V 0.281 0.134 0.038
V 0.386 0.859 0.643
V 0.558 0.309 0.811
V 0.115 0.673 0.875
V 0.960 0.146 0.700
V 0.038 0.853 0.301
V 0.221 0.326 0.469
V 0.776 0.673 0.532
Ag 0.191 0.892 0.970
Ag 0.805 0.107 0.032
Ag 0.409 0.103 0.727
Ag 0.588 0.896 0.275
O 0.547 0.681 0.300
O 0.780 0.337 0.012
O 0.809 0.882 0.068
O 0.509 0.121 0.261
O 0.356 0.992 0.145
O 0.952 0.005 0.212
O 0.870 0.472 0.120
O 0.466 0.543 0.197
O 0.533 0.784 0.036
O 0.453 0.236 0.444
O 0.777 0.239 0.277
O 0.195 0.765 0.206
O 0.218 0.662 0.988
O 0.450 0.318 0.701
O 0.489 0.878 0.740
O 0.189 0.117 0.933
O 0.046 0.994 0.789
O 0.641 0.007 0.856
O 0.531 0.456 0.805
O 0.128 0.528 0.881
O 0.220 0.760 0.724
O 0.120 0.240 0.111
O 0.464 0.214 0.965
O 0.877 0.759 0.890
O 0.897 0.657 0.638
O 0.100 0.342 0.363
O 0.134 0.851 0.411
O 0.863 0.148 0.590
O 0.711 0.000 0.453
O 0.286 0.000 0.548
O 0.221 0.471 0.457
O 0.776 0.528 0.544
O 0.864 0.761 0.371
O 0.802 0.233 0.795
O 0.133 0.238 0.630
O 0.544 0.763 0.557
Rb has 9 O at 2.82–3.32 Å (uncounted ones from 3.41); K has 6 or 8 O at 2.53–3.21 Å (uncounted ones from 3.05); V has 4 O at 1.63–1.83 Å; Ag has 5 O at 2.34–2.71 Å.
Volume 15.25 Å³/atom. Energy +14.4 meV/atom.
By those neighbours, the Rb polyhedra share corners and faces with one another and form sheets; the K polyhedra share corners with one another and form isolated groups; the V polyhedra share corners with one another and form chains; the Ag polyhedra share corners with one another and form isolated groups. All the bonds between cations and anions together form a three-dimensional network.

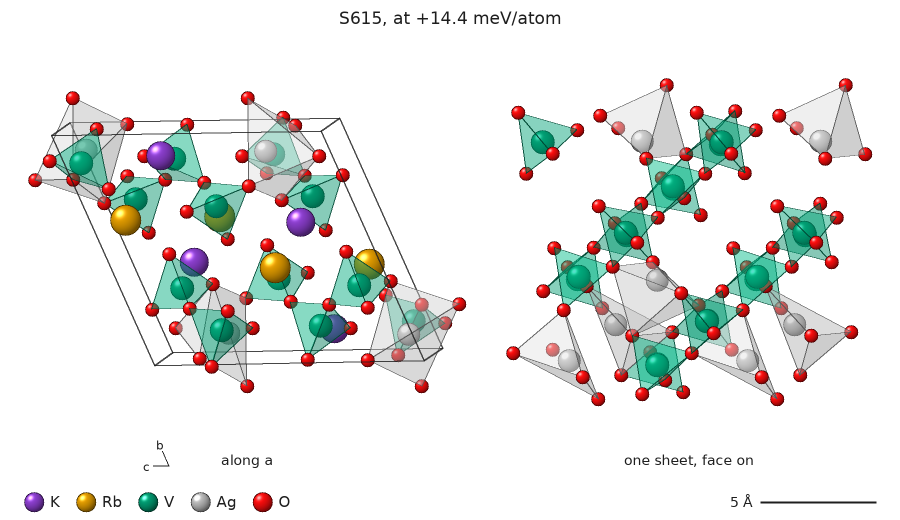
S615, at +14.4 meV/atom, seen along a (left) and as one sheet, face on (right), with its conventional cell outlined. Polyhedra are drawn round V and Ag, and the bonds of K and Rb are left out.

S655, with 60 atoms in the cell that was calculated:
P1; a 7.677, b 11.418, c 11.869, α 68.2, β 76.6, γ 73.5
K 0.656 0.096 0.401
K 0.567 0.391 0.806
K 0.336 0.093 0.064
K 0.226 0.394 0.470
Rb 0.887 0.393 0.138
Rb 0.440 0.609 0.189
Rb 0.112 0.599 0.863
Rb 0.786 0.606 0.527
V 0.534 0.855 0.299
V 0.929 0.686 0.183
V 0.397 0.326 0.152
V 0.784 0.137 0.038
V 0.199 0.865 0.950
V 0.597 0.683 0.850
V 0.064 0.316 0.813
V 0.451 0.143 0.699
V 0.880 0.859 0.631
V 0.272 0.676 0.527
V 0.735 0.326 0.485
V 0.121 0.141 0.372
Ag 0.737 0.904 0.906
Ag 0.339 0.889 0.617
Ag 0.001 0.107 0.706
Ag 0.042 0.880 0.272
O 0.415 0.849 0.203
O 0.828 0.667 0.084
O 0.653 0.473 0.400
O 0.104 0.002 0.370
O 0.894 0.241 0.388
O 0.548 0.243 0.553
O 0.429 0.770 0.940
O 0.101 0.781 0.104
O 0.199 0.011 0.939
O 0.683 0.539 0.939
O 0.496 0.338 0.256
O 0.902 0.111 0.148
O 0.087 0.871 0.842
O 0.505 0.667 0.745
O 0.306 0.470 0.067
O 0.754 0.001 0.036
O 0.562 0.244 0.055
O 0.219 0.236 0.224
O 0.115 0.768 0.620
O 0.780 0.772 0.783
O 0.868 0.011 0.615
O 0.358 0.532 0.615
O 0.175 0.326 0.912
O 0.554 0.131 0.811
O 0.779 0.854 0.526
O 0.170 0.663 0.425
O 0.973 0.463 0.733
O 0.465 0.999 0.692
O 0.215 0.232 0.710
O 0.882 0.229 0.889
O 0.773 0.772 0.280
O 0.448 0.767 0.455
O 0.515 0.006 0.281
O 0.028 0.545 0.271
O 0.838 0.331 0.591
O 0.235 0.121 0.483
Rb has 8 or 9 O at 2.75–3.33 Å (uncounted ones from 3.37); K has 6 or 8 O at 2.56–3.20 Å (uncounted ones from 3.11); V has 4 O at 1.62–1.82 Å; Ag has 4 to 6 O at 2.26–2.74 Å (uncounted ones from 2.76).
Volume 15.28 Å³/atom. Energy +14.7 meV/atom.
By those neighbours, the Rb polyhedra share corners and edges with one another and form sheets; the K polyhedra share corners, edges and faces with one another and form sheets; the V polyhedra share corners with one another and form chains; the Ag polyhedra share corners with one another and form isolated groups. All the bonds between cations and anions together form a three-dimensional network.

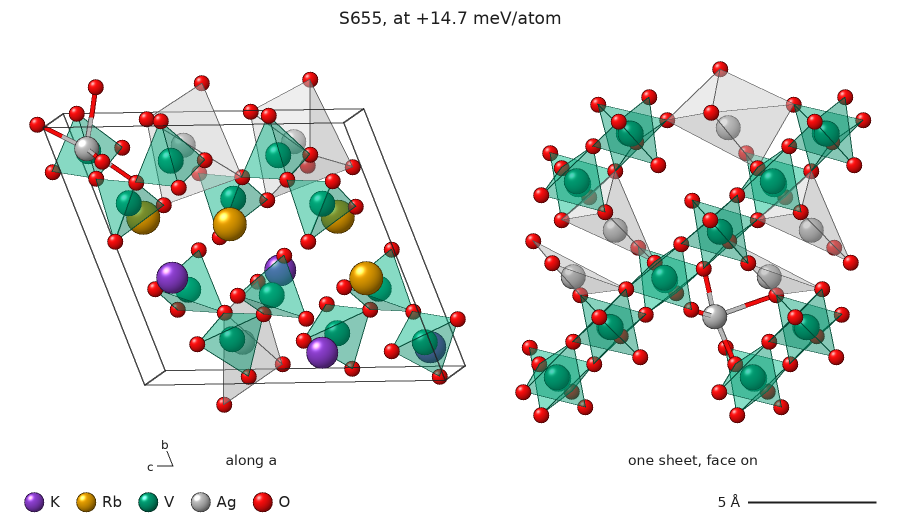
S655, at +14.7 meV/atom, seen along a (left) and as one sheet, face on (right), with its conventional cell outlined. Polyhedra are drawn round V and Ag where four to nine neighbours enclose it, and the bonds of K and Rb are left out.

S753, with 30 atoms in the cell that was calculated:
Cc; a 11.210, b 15.791, c 5.711, α 90.0, β 110.9, γ 90.0
K 4a 0.458 0.386 0.158
Rb 4a 0.507 0.208 0.669
V 4a 0.244 0.218 0.921
V 4a 0.758 0.943 0.508
V 4a 0.200 0.899 0.873
Ag 4a 0.466 0.060 0.152
O 4a 0.401 0.207 0.071
O 4a 0.094 0.971 0.848
O 4a 0.706 0.183 0.425
O 4a 0.816 0.995 0.807
O 4a 0.816 0.152 0.023
O 4a 0.346 0.060 0.443
O 4a 0.657 0.340 0.581
O 4a 0.192 0.823 0.106
O 4a 0.599 0.943 0.400
Rb has 8 O at 2.75–3.19 Å; K has 9 O at 2.69–3.09 Å; V has 4 O at 1.62–1.82 Å; Ag has 5 O at 2.39–2.49 Å.
Volume 15.74 Å³/atom. Energy +15.2 meV/atom.
By those neighbours, the Rb polyhedra share corners with one another and form chains; the K polyhedra share edges with one another and form chains; the V polyhedra share corners with one another and form chains; the Ag polyhedra share edges with one another and form chains. All the bonds between cations and anions together form a three-dimensional network.

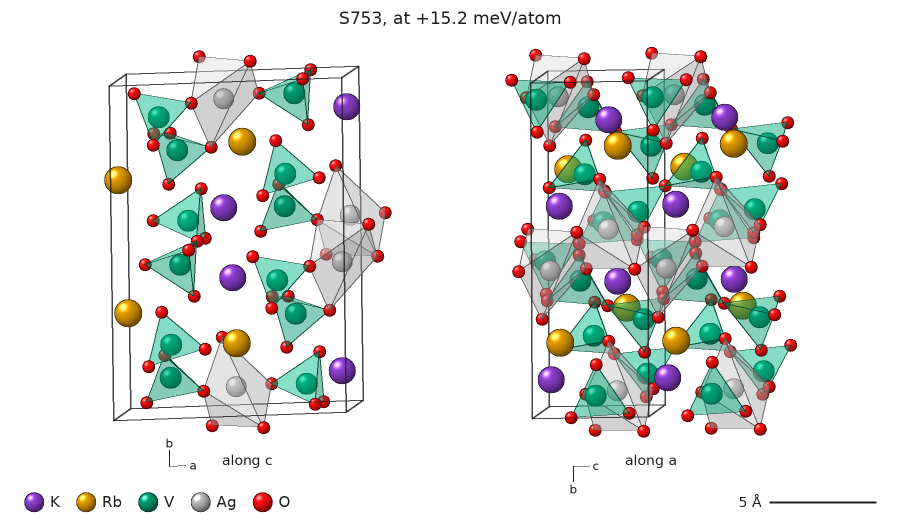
S753, at +15.2 meV/atom, seen along c (left) and along a (right), with its conventional cell outlined. Polyhedra are drawn round V and Ag, and the bonds of K and Rb are left out.

The lowest state's formation energy from the elements is -2.175 eV per atom. It lies at +4.1 meV/atom against the lowest mixture of the competing phases that were tried. At 0 K in this potential, KRbV3AgO9 is unstable against decomposition into RbVO3 and KV2AgO6. In this potential, at 100, 200, 300, 450, 600, 750 and 900 K KRbV3AgO9 is within 5 meV/atom of KV2AgO6 and RbVO3, which is taken as too close to call.
